# The search for the structures of Cs2SrRhCl7

The nominal charges in Cs2SrRhCl7 are Cs +1, Sr +2, Rh +3 and Cl -1. A search relaxed 33262 starts, in cells of up to 44 atoms, and found 2638 distinct states, numbered from the lowest. These energies come from a learned interatomic potential, not from DFT, and are for static structures at zero pressure. They are in meV per atom above the lowest state. A structure is given by its space group, its conventional cell in Å and degrees, and one atom of each site, with its Wyckoff position and fractional coordinates. Wave vectors and meshes refer to the primitive cell that was calculated, which isn't always the one printed. An atom's neighbours are those within 1.2 times the distance of its nearest, with each distance scaled by the two atoms' covalent radii, and any within the sum of those radii.

## The course of the search

Of the states, 5 lie within 5 meV/atom of the lowest, 7 within 10, 77 within 25, 681 within 50 and 2061 within 100. After the first search, 3 more lineages each began from starts of their own, and then all were merged. Before the merger the first search ended at 0.0 meV/atom, and the others at 0.0, +21.2 and +4.2. No start reached the lowest state directly: it came from changing or reordering another. Within 50 meV/atom of it, starts reached 668 states, 394 of them only once and 83 twice. By the Chao1 estimate about 922 more in that range were missed.

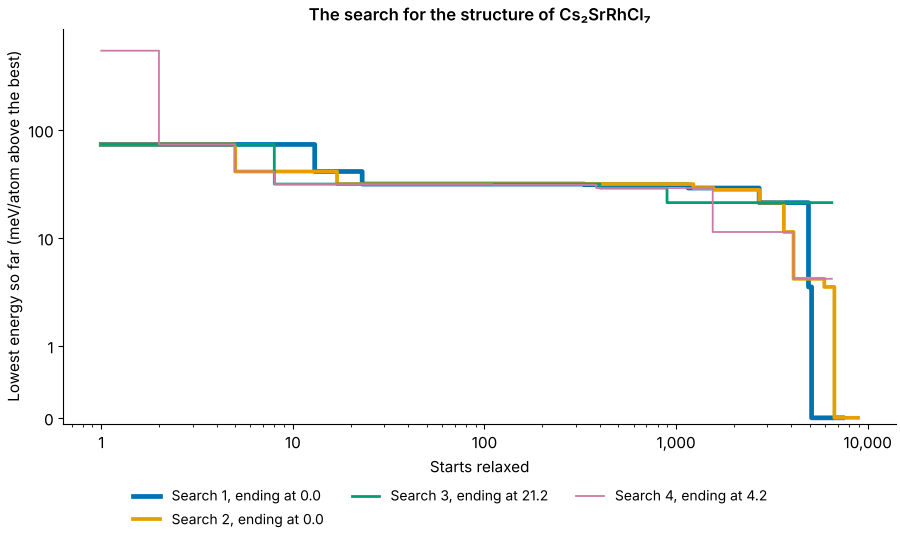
The lowest energy against the number of starts in 4 independent searches, which ended at 0.0, 0.0, 21.2 and 4.2 meV/atom above the lowest state. They were then merged, and 3,960 more starts, not shown, found nothing lower. The energy axis is linear up to 1 meV/atom and logarithmic above.

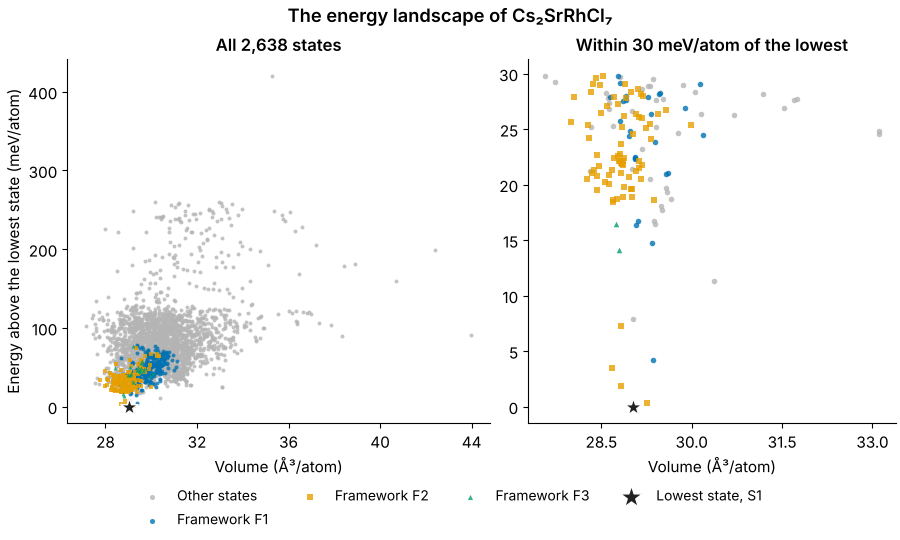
The energy and volume of the 2,638 states that the search relaxed fully, of which 143 lie within 30 meV/atom of the lowest. The lowest, S1, has space group P21 and 29.03 Å³/atom. Only the lower starts were followed to the end, so high states are under-counted. A framework's colour marks any state that loosely matches its geometry, in a cell of any size.

## The low-lying structures

S1, with 22 atoms in the cell that was calculated:
P21; a 6.704, b 7.208, c 13.611, α 90.0, β 103.9, γ 90.0
Cs 2a 0.746 0.752 0.989
Cs 2a 0.447 0.249 0.373
Sr 2a 0.089 0.261 0.663
Rh 2a 0.645 0.252 0.800
Cl 2a 0.739 0.248 0.976
Cl 2a 0.401 0.482 0.805
Cl 2a 0.542 0.256 0.621
Cl 2a 0.892 0.481 0.798
Cl 2a 0.603 0.524 0.199
Cl 2a 0.891 0.025 0.793
Cl 2a 0.016 0.573 0.528
Cs has 9 or 12 Cl at 3.28–3.88 Å; Sr has 7 Cl at 2.86–3.22 Å; Rh has 6 Cl at 2.32–2.36 Å.
Volume 29.03 Å³/atom. Energy 0.0 meV/atom.
By those neighbours, the Cs polyhedra share corners, edges and faces with one another and form a three-dimensional network; the Sr polyhedra share corners with one another and form chains; no two Rh share an anion. All the bonds between cations and anions together form a three-dimensional network.

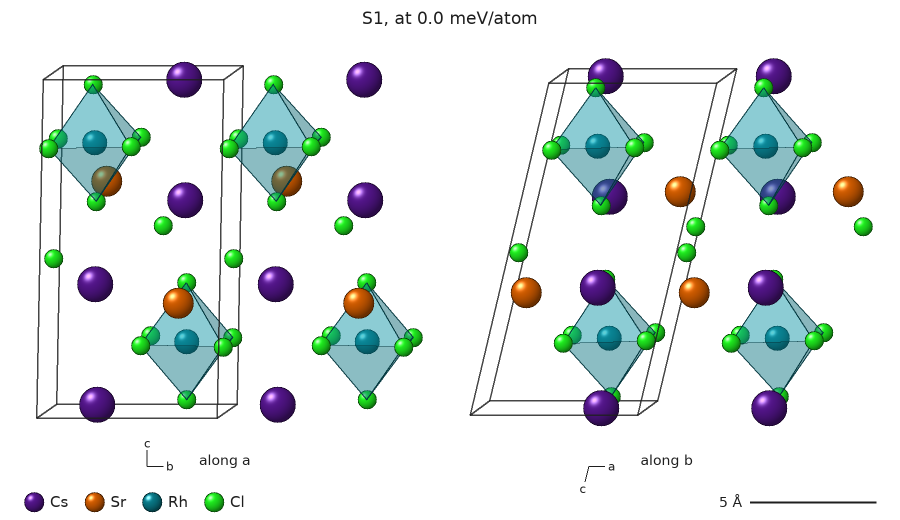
S1, at 0.0 meV/atom, seen along a (left) and along b (right), with its conventional cell outlined. Polyhedra are drawn round Rh, and the bonds of Cs and Sr are left out.

S2, with 44 atoms in the cell that was calculated:
P1; a 7.237, b 13.461, c 13.640, α 75.7, β 90.0, γ 90.0
Cs 0.242 0.140 0.004
Cs 0.744 0.892 0.990
Cs 0.747 0.988 0.621
Cs 0.239 0.045 0.373
Cs 0.243 0.637 0.014
Cs 0.742 0.394 0.980
Cs 0.740 0.521 0.620
Cs 0.245 0.505 0.375
Sr 0.743 0.299 0.329
Sr 0.246 0.732 0.664
Sr 0.747 0.817 0.334
Sr 0.243 0.215 0.661
Rh 0.741 0.088 0.191
Rh 0.246 0.943 0.803
Rh 0.745 0.579 0.204
Rh 0.241 0.452 0.790
Cl 0.741 0.135 0.016
Cl 0.511 0.210 0.193
Cl 0.739 0.042 0.370
Cl 0.017 0.822 0.800
Cl 0.512 0.964 0.193
Cl 0.244 0.896 0.978
Cl 0.014 0.066 0.803
Cl 0.475 0.822 0.801
Cl 0.972 0.966 0.191
Cl 0.484 0.254 0.491
Cl 0.970 0.210 0.192
Cl 0.475 0.067 0.802
Cl 0.015 0.796 0.491
Cl 0.248 0.990 0.624
Cl 0.744 0.637 0.029
Cl 0.518 0.698 0.220
Cl 0.746 0.510 0.381
Cl 0.014 0.332 0.775
Cl 0.517 0.459 0.190
Cl 0.240 0.395 0.965
Cl 0.014 0.573 0.803
Cl 0.468 0.332 0.776
Cl 0.971 0.459 0.190
Cl 0.241 0.521 0.613
Cl 0.972 0.698 0.220
Cl 0.468 0.571 0.804
Cl 0.996 0.243 0.493
Cl 0.527 0.774 0.513
Cs has 8 to 12 Cl at 3.30–3.98 Å (uncounted ones from 4.05); Sr has 7 or 8 Cl at 2.84–3.38 Å; Rh has 6 Cl at 2.32–2.36 Å.
Volume 29.26 Å³/atom. Energy +0.3 meV/atom.
By those neighbours, the Cs polyhedra share corners, edges and faces with one another and form a three-dimensional network; the Sr polyhedra share corners with one another and form chains; no two Rh share an anion. All the bonds between cations and anions together form a three-dimensional network.

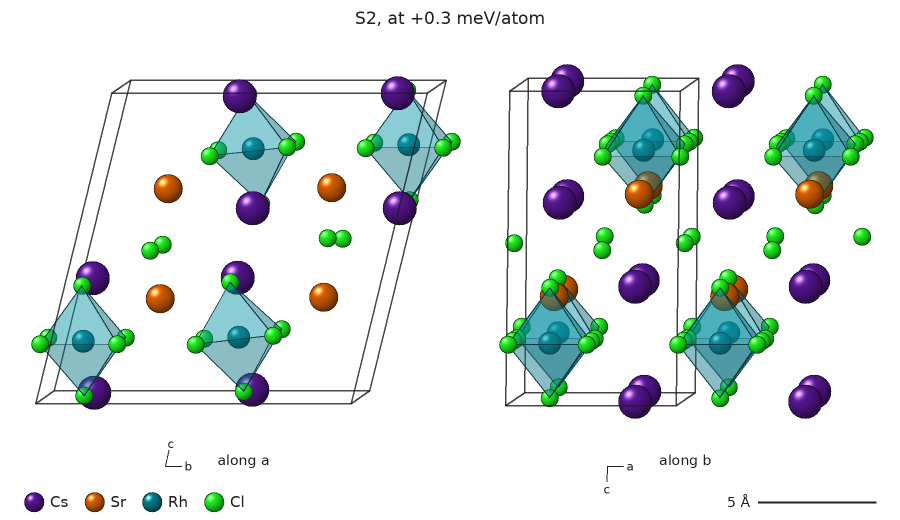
S2, at +0.3 meV/atom, seen along a (left) and along b (right), with its conventional cell outlined. Polyhedra are drawn round Rh, and the bonds of Cs and Sr are left out.

S3, with 44 atoms in the cell that was calculated:
P1; a 6.722, b 7.184, c 26.317, α 86.7, β 89.4, γ 89.9
Cs 0.264 0.812 0.493
Cs 0.257 0.200 0.005
Cs 0.262 0.174 0.187
Cs 0.260 0.839 0.311
Cs 0.760 0.707 0.995
Cs 0.761 0.308 0.503
Cs 0.767 0.269 0.685
Cs 0.751 0.741 0.813
Sr 0.774 0.372 0.328
Sr 0.747 0.641 0.170
Sr 0.268 0.250 0.831
Sr 0.252 0.785 0.667
Rh 0.258 0.333 0.396
Rh 0.263 0.681 0.102
Rh 0.754 0.226 0.900
Rh 0.765 0.790 0.598
Cl 0.265 0.306 0.485
Cl 0.014 0.564 0.401
Cl 0.243 0.359 0.306
Cl 0.508 0.450 0.097
Cl 0.505 0.562 0.397
Cl 0.256 0.708 0.013
Cl 0.511 0.908 0.102
Cl 0.016 0.451 0.101
Cl 0.510 0.108 0.391
Cl 0.766 0.739 0.273
Cl 0.010 0.105 0.396
Cl 0.012 0.905 0.107
Cl 0.279 0.655 0.192
Cl 0.756 0.274 0.224
Cl 0.760 0.203 0.988
Cl 0.508 0.456 0.903
Cl 0.741 0.249 0.810
Cl 0.011 0.021 0.596
Cl 0.002 0.455 0.899
Cl 0.760 0.804 0.510
Cl 0.517 0.019 0.599
Cl 0.013 0.560 0.598
Cl 0.004 0.999 0.896
Cl 0.264 0.577 0.763
Cl 0.507 0.996 0.900
Cl 0.516 0.562 0.602
Cl 0.255 0.083 0.735
Cl 0.778 0.775 0.688
Cs has 9 or 12 Cl at 3.28–3.88 Å; Sr has 7 Cl at 2.86–3.23 Å; Rh has 6 Cl at 2.32–2.37 Å.
Volume 28.83 Å³/atom. Energy +1.8 meV/atom.
By those neighbours, the Cs polyhedra share corners, edges and faces with one another and form a three-dimensional network; the Sr polyhedra share corners and edges with one another and form isolated groups and chains; no two Rh share an anion. All the bonds between cations and anions together form a three-dimensional network.

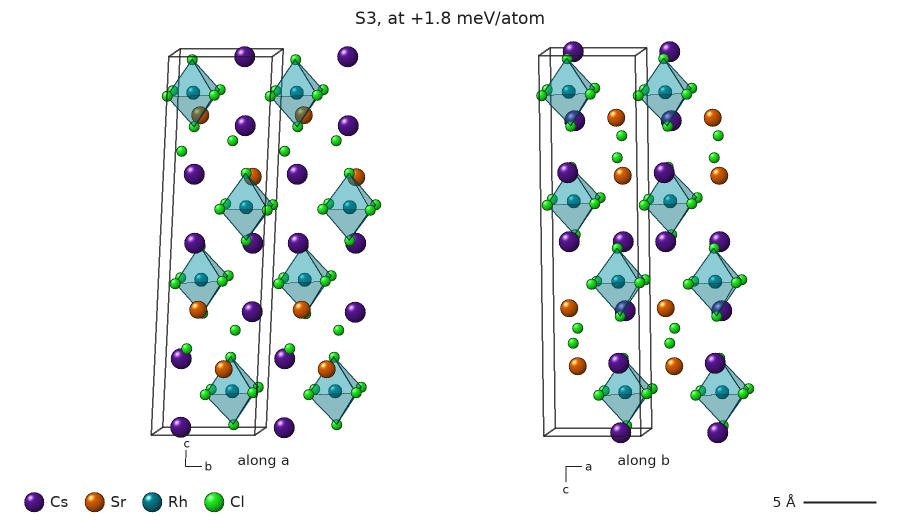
S3, at +1.8 meV/atom, seen along a (left) and along b (right), with its conventional cell outlined. Polyhedra are drawn round Rh, and the bonds of Cs and Sr are left out.

S4, with 22 atoms in the cell that was calculated:
P-1; a 6.743, b 7.166, c 13.519, α 96.3, β 103.5, γ 90.3
Cs 2i 0.247 0.245 0.490
Cs 2i 0.941 0.820 0.876
Sr 2i 0.594 0.651 0.159
Rh 2i 0.144 0.705 0.296
Cl 2i 0.240 0.752 0.474
Cl 2i 0.391 0.476 0.297
Cl 2i 0.036 0.660 0.115
Cl 2i 0.610 0.071 0.715
Cl 2i 0.904 0.475 0.307
Cl 2i 0.104 0.067 0.704
Cl 2i 0.530 0.272 0.049
Cs has 9 or 12 Cl at 3.37–3.77 Å; Sr has 7 Cl at 2.86–3.18 Å; Rh has 6 Cl at 2.32–2.37 Å.
Volume 28.68 Å³/atom. Energy +3.5 meV/atom.
By those neighbours, the Cs polyhedra share corners, edges and faces with one another and form a three-dimensional network; the Sr polyhedra share edges with one another and form isolated groups; no two Rh share an anion. All the bonds between cations and anions together form a three-dimensional network.

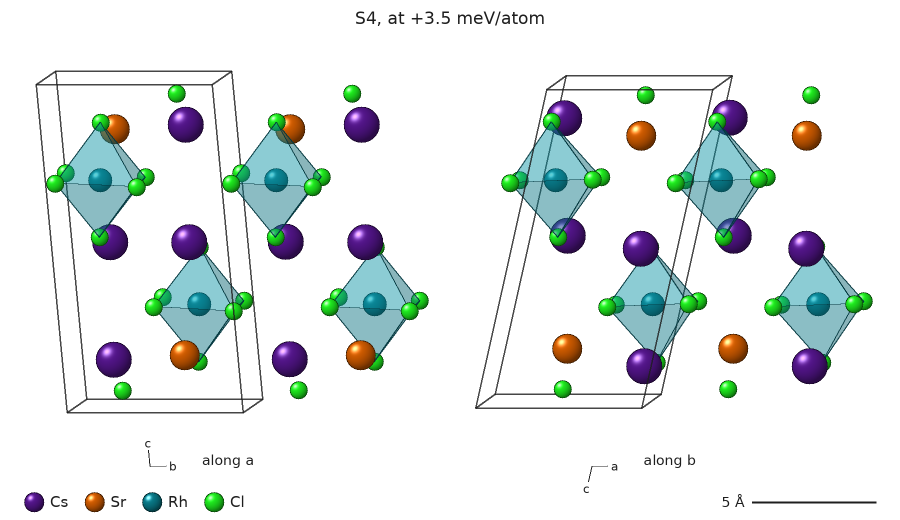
S4, at +3.5 meV/atom, seen along a (left) and along b (right), with its conventional cell outlined. Polyhedra are drawn round Rh, and the bonds of Cs and Sr are left out.

S5, with 44 atoms in the cell that was calculated:
Pmc21; a 7.231, b 13.940, c 12.814, α 90.0, β 90.0, γ 90.0
Cs 2a 0.000 0.221 0.906
Cs 2b 0.500 0.210 0.189
Cs 2a 0.000 0.435 0.292
Cs 2b 0.500 0.858 0.150
Sr 2a 0.000 0.882 0.932
Sr 2b 0.500 0.409 0.530
Rh 2a 0.000 0.971 0.668
Rh 2b 0.500 0.393 0.847
Cl 2b 0.500 0.234 0.902
Cl 2a 0.000 0.803 0.689
Cl 4c 0.274 0.640 0.220
Cl 4c 0.238 0.017 0.291
Cl 4c 0.257 0.730 0.942
Cl 2a 0.000 0.862 0.155
Cl 2b 0.500 0.446 0.291
Cl 4c 0.731 0.572 0.473
Cl 4c 0.229 0.962 0.540
Cs has 9 to 12 Cl at 3.41–4.01 Å; Sr has 7 or 8 Cl at 2.83–3.31 Å; Rh has 6 Cl at 2.33–2.37 Å.
Volume 29.36 Å³/atom. Energy +4.2 meV/atom.
By those neighbours, the Cs polyhedra share corners, edges and faces with one another and form a three-dimensional network; the Sr polyhedra share corners with one another and form chains; no two Rh share an anion. All the bonds between cations and anions together form a three-dimensional network.

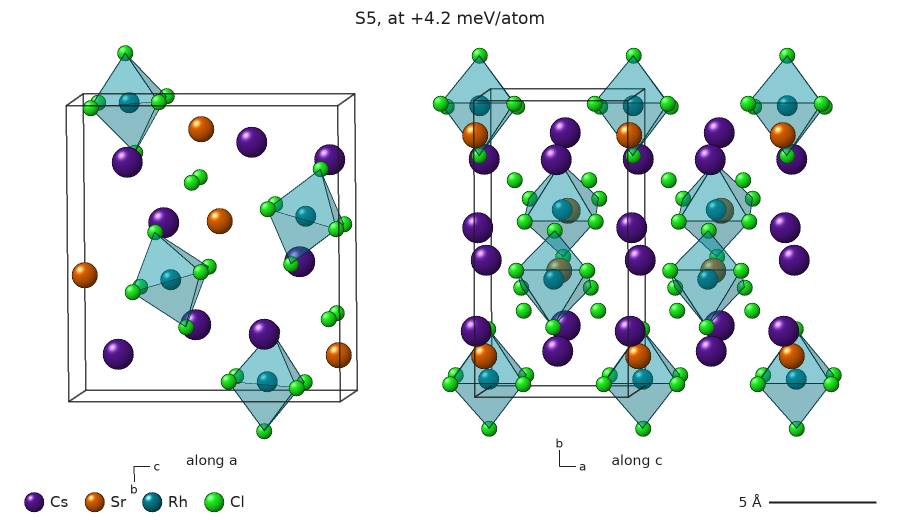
S5, at +4.2 meV/atom, seen along a (left) and along c (right), with its conventional cell outlined. Polyhedra are drawn round Rh, and the bonds of Cs and Sr are left out.

S6, with 44 atoms in the cell that was calculated:
P1; a 7.153, b 13.479, c 13.561, α 103.7, β 92.8, γ 90.0
Cs 0.761 0.871 0.011
Cs 0.257 0.118 0.993
Cs 0.226 0.019 0.627
Cs 0.792 0.954 0.374
Cs 0.758 0.370 0.009
Cs 0.254 0.616 0.988
Cs 0.222 0.525 0.626
Cs 0.787 0.473 0.374
Sr 0.277 0.698 0.336
Sr 0.684 0.287 0.656
Sr 0.333 0.198 0.344
Sr 0.757 0.792 0.664
Rh 0.280 0.921 0.201
Rh 0.740 0.066 0.800
Rh 0.276 0.421 0.202
Rh 0.736 0.565 0.797
Cl 0.258 0.875 0.025
Cl 0.503 0.794 0.202
Cl 0.303 0.971 0.381
Cl 0.958 0.192 0.788
Cl 0.516 0.039 0.196
Cl 0.758 0.114 0.976
Cl 0.979 0.948 0.806
Cl 0.504 0.186 0.797
Cl 0.057 0.048 0.206
Cl 0.598 0.731 0.465
Cl 0.047 0.799 0.205
Cl 0.517 0.940 0.803
Cl 0.716 0.509 0.618
Cl 0.721 0.013 0.620
Cl 0.254 0.372 0.025
Cl 0.511 0.301 0.204
Cl 0.297 0.476 0.381
Cl 0.971 0.685 0.794
Cl 0.501 0.545 0.193
Cl 0.754 0.613 0.973
Cl 0.958 0.438 0.798
Cl 0.515 0.691 0.789
Cl 0.041 0.542 0.197
Cl 0.724 0.224 0.441
Cl 0.057 0.297 0.216
Cl 0.500 0.447 0.804
Cl 0.080 0.754 0.527
Cl 0.292 0.259 0.560
Cs has 9 or 12 Cl at 3.30–3.79 Å; Sr has 7 Cl at 2.78–3.23 Å; Rh has 6 Cl at 2.32–2.37 Å.
Volume 28.83 Å³/atom. Energy +7.2 meV/atom.
By those neighbours, the Cs polyhedra share corners, edges and faces with one another and form a three-dimensional network; the Sr polyhedra share corners and edges with one another and form isolated groups and chains; no two Rh share an anion. All the bonds between cations and anions together form a three-dimensional network.

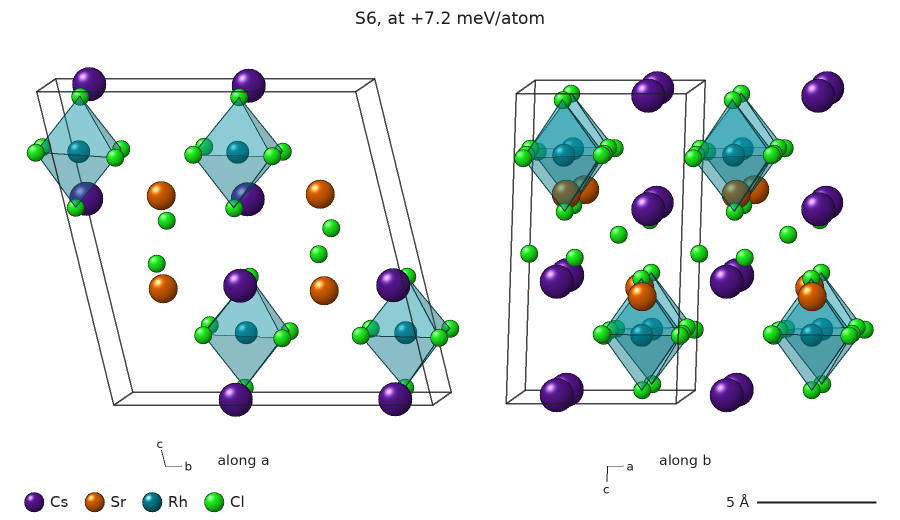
S6, at +7.2 meV/atom, seen along a (left) and along b (right), with its conventional cell outlined. Polyhedra are drawn round Rh, and the bonds of Cs and Sr are left out.

S7, with 44 atoms in the cell that was calculated:
C2/m; a 27.183, b 7.228, c 13.419, α 90.0, β 104.3, γ 90.0
Cs 4i 0.074 0.500 0.553
Cs 4i 0.751 0.000 0.648
Cs 4i 0.791 0.500 0.921
Cs 4i 0.966 0.500 0.864
Sr 4i 0.087 0.000 0.340
Sr 4i 0.925 0.000 0.223
Rh 4i 0.884 0.000 0.914
Rh 4i 0.163 0.000 0.609
Cl 8j 0.164 0.225 0.484
Cl 4i 0.964 0.000 0.881
Cl 4i 0.801 0.000 0.937
Cl 8j 0.004 0.743 0.323
Cl 8j 0.841 0.226 0.266
Cl 8j 0.140 0.773 0.213
Cl 8j 0.908 0.235 0.038
Cl 4i 0.751 0.500 0.656
Cl 4i 0.073 0.000 0.554
Cs has 8 to 12 Cl at 3.32–4.06 Å (uncounted ones from 4.16); Sr has 7 or 8 Cl at 2.87–2.99 Å; Rh has 6 Cl at 2.32–2.36 Å.
Volume 29.03 Å³/atom. Energy +7.9 meV/atom.
By those neighbours, the Cs polyhedra share corners, edges and faces with one another and form a three-dimensional network; the Sr polyhedra share corners and edges with one another and form isolated groups; no two Rh share an anion. All the bonds between cations and anions together form a three-dimensional network.

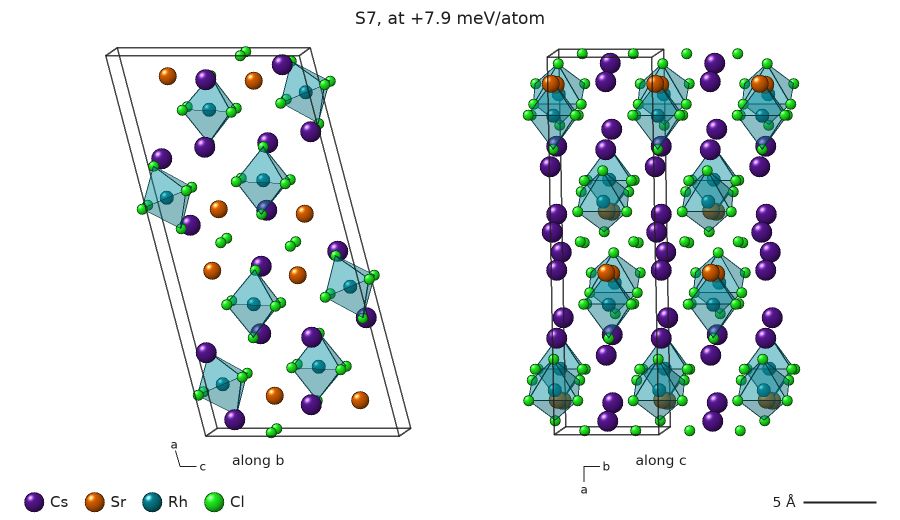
S7, at +7.9 meV/atom, seen along b (left) and along c (right), with its conventional cell outlined. Polyhedra are drawn round Rh, and the bonds of Cs and Sr are left out.

S8, with 44 atoms in the cell that was calculated:
Pnma; a 13.252, b 7.238, c 13.932, α 90.0, β 90.0, γ 90.0
Cs 4c 0.127 0.750 0.499
Cs 4c 0.832 0.250 0.152
Sr 4c 0.454 0.250 0.648
Rh 4c 0.350 0.750 0.171
Cl 4c 0.175 0.250 0.838
Cl 8d 0.024 0.023 0.688
Cl 8d 0.227 0.981 0.157
Cl 4c 0.129 0.250 0.504
Cl 4a 0.500 0.500 0.500
Cs has 9 or 10 Cl at 3.40–3.67 Å; Sr has 7 Cl at 2.81–2.97 Å; Rh has 6 Cl at 2.34–2.36 Å.
Volume 30.37 Å³/atom. Energy +11.3 meV/atom.
By those neighbours, the Cs polyhedra share corners, edges and faces with one another and form a three-dimensional network; the Sr polyhedra share corners with one another and form chains; no two Rh share an anion. All the bonds between cations and anions together form a three-dimensional network.

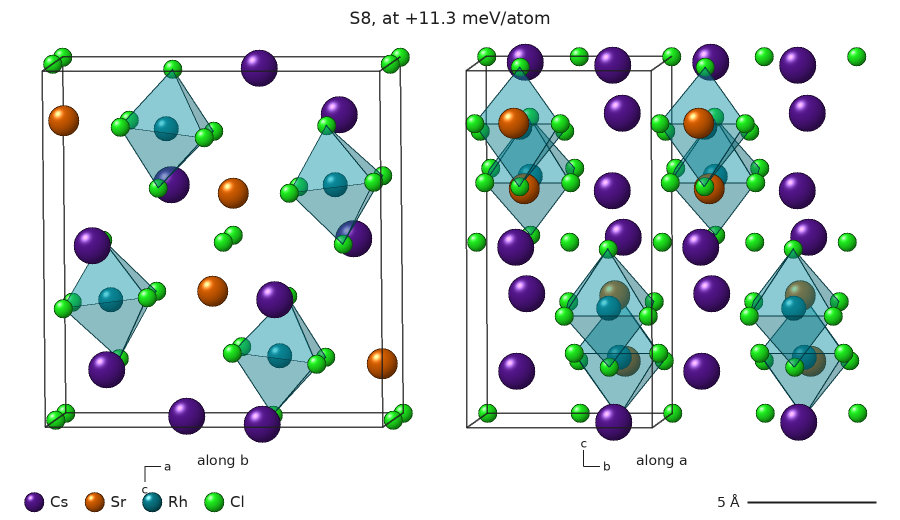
S8, at +11.3 meV/atom, seen along b (left) and along a (right), with its conventional cell outlined. Polyhedra are drawn round Rh, and the bonds of Cs and Sr are left out.

S9, with 44 atoms in the cell that was calculated:
P-1; a 9.662, b 9.747, c 14.470, α 99.0, β 109.5, γ 90.0
Cs 2i 0.195 0.316 0.383
Cs 2i 0.492 0.743 0.984
Cs 2i 0.992 0.743 0.984
Cs 2i 0.688 0.315 0.383
Sr 2i 0.364 0.178 0.673
Sr 2i 0.810 0.177 0.673
Rh 2i 0.344 0.029 0.188
Rh 2i 0.858 0.551 0.216
Cl 2i 0.901 0.452 0.787
Cl 2i 0.947 0.599 0.394
Cl 2i 0.258 0.006 0.016
Cl 2i 0.817 0.000 0.500
Cl 2i 0.663 0.216 0.826
Cl 2i 0.103 0.027 0.191
Cl 2i 0.229 0.485 0.957
Cl 2i 0.351 0.270 0.203
Cl 2i 0.569 0.959 0.637
Cl 2i 0.140 0.206 0.779
Cl 2i 0.588 0.026 0.191
Cl 2i 0.540 0.322 0.579
Cl 2i 0.144 0.690 0.789
Cl 2i 0.615 0.547 0.214
Cs has 9 or 12 Cl at 3.39–4.00 Å; Sr has 7 Cl at 2.83–3.03 Å; Rh has 6 Cl at 2.32–2.39 Å.
Volume 28.79 Å³/atom. Energy +14.1 meV/atom.
By those neighbours, the Cs polyhedra share corners, edges and faces with one another and form a three-dimensional network; the Sr polyhedra share corners and faces with one another and form chains; no two Rh share an anion. All the bonds between cations and anions together form a three-dimensional network.

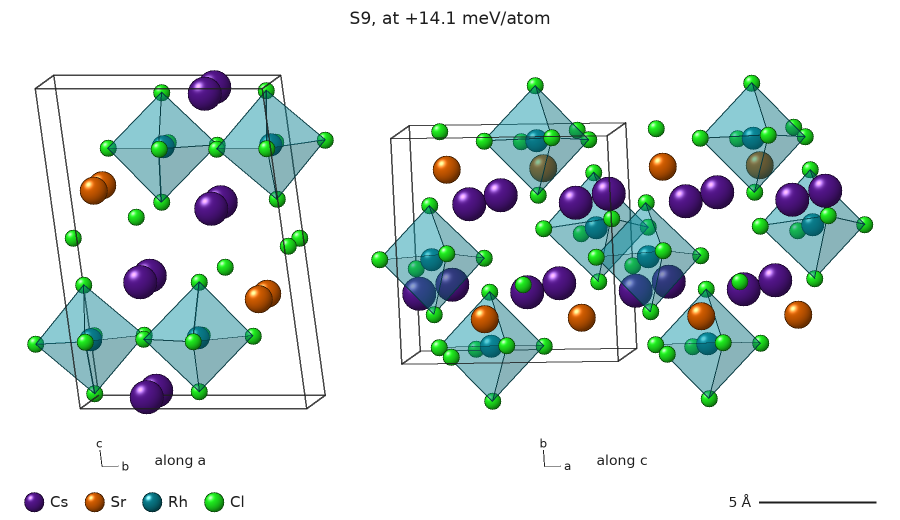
S9, at +14.1 meV/atom, seen along a (left) and along c (right), with its conventional cell outlined. Polyhedra are drawn round Rh, and the bonds of Cs and Sr are left out.

S10, with 44 atoms in the cell that was calculated:
P1; a 7.145, b 12.905, c 14.019, α 90.7, β 92.6, γ 90.2
Cs 0.214 0.594 0.777
Cs 0.694 0.819 0.216
Cs 0.207 0.096 0.222
Cs 0.678 0.328 0.789
Cs 0.696 0.344 0.140
Cs 0.215 0.712 0.434
Cs 0.661 0.830 0.868
Cs 0.235 0.237 0.556
Sr 0.785 0.977 0.599
Sr 0.135 0.063 0.870
Sr 0.711 0.473 0.406
Sr 0.189 0.562 0.117
Rh 0.175 0.834 0.035
Rh 0.725 0.156 0.396
Rh 0.186 0.331 0.964
Rh 0.719 0.654 0.605
Cl 0.719 0.707 0.445
Cl 0.156 0.838 0.869
Cl 0.744 0.210 0.559
Cl 0.202 0.340 0.131
Cl 0.478 0.530 0.566
Cl 0.962 0.463 0.959
Cl 0.508 0.028 0.438
Cl 0.946 0.962 0.039
Cl 0.405 0.962 0.035
Cl 0.967 0.036 0.426
Cl 0.423 0.456 0.961
Cl 0.946 0.524 0.573
Cl 0.412 0.710 0.027
Cl 0.942 0.285 0.359
Cl 0.413 0.202 0.967
Cl 0.506 0.787 0.634
Cl 0.490 0.279 0.362
Cl 0.940 0.214 0.976
Cl 0.957 0.773 0.642
Cl 0.935 0.709 0.032
Cl 0.718 0.597 0.762
Cl 0.195 0.823 0.203
Cl 0.705 0.099 0.238
Cl 0.169 0.312 0.796
Cl 0.742 0.062 0.784
Cl 0.175 0.019 0.672
Cl 0.949 0.554 0.270
Cl 0.461 0.559 0.268
Cs has 8 to 11 Cl at 3.29–3.98 Å (uncounted ones from 3.95); Sr has 7 or 8 Cl at 2.80–3.41 Å; Rh has 6 Cl at 2.32–2.39 Å.
Volume 29.35 Å³/atom. Energy +14.8 meV/atom.
By those neighbours, the Cs polyhedra share corners, edges and faces with one another and form a three-dimensional network; the Sr polyhedra share corners and edges with one another and form isolated groups and chains; no two Rh share an anion. All the bonds between cations and anions together form a three-dimensional network.

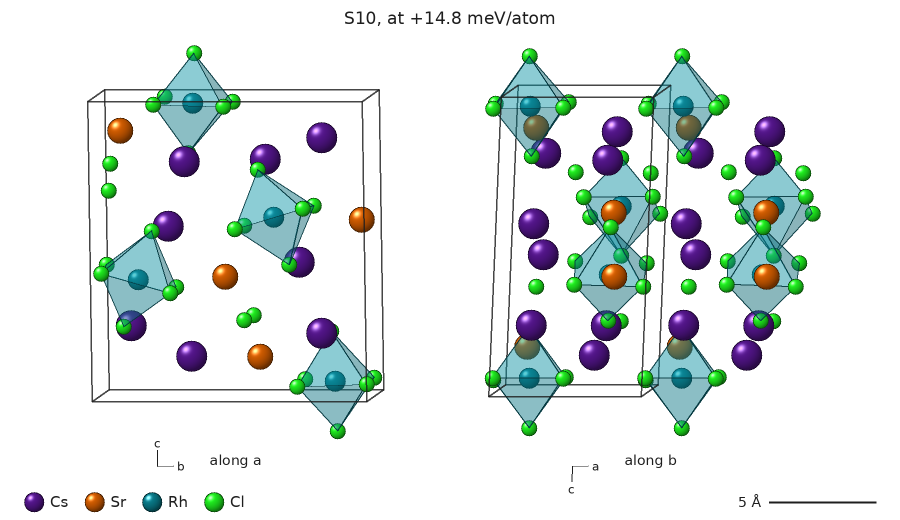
S10, at +14.8 meV/atom, seen along a (left) and along b (right), with its conventional cell outlined. Polyhedra are drawn round Rh, and the bonds of Cs and Sr are left out.

S11, with 44 atoms in the cell that was calculated:
P1; a 7.098, b 12.948, c 13.979, α 95.4, β 90.4, γ 90.4
Cs 0.737 0.166 0.512
Cs 0.770 0.706 0.951
Cs 0.236 0.896 0.539
Cs 0.248 0.432 0.957
Cs 0.760 0.648 0.603
Cs 0.239 0.776 0.203
Cs 0.241 0.291 0.278
Cs 0.738 0.039 0.158
Sr 0.762 0.191 0.871
Sr 0.251 0.427 0.623
Sr 0.304 0.946 0.890
Sr 0.741 0.525 0.337
Rh 0.741 0.365 0.112
Rh 0.220 0.176 0.721
Rh 0.267 0.681 0.774
Rh 0.738 0.835 0.368
Cl 0.240 0.192 0.554
Cl 0.750 0.422 0.958
Cl 0.737 0.890 0.531
Cl 0.276 0.717 0.944
Cl 0.043 0.813 0.768
Cl 0.972 0.710 0.392
Cl 0.515 0.244 0.054
Cl 0.472 0.295 0.748
Cl 0.228 0.990 0.084
Cl 0.998 0.432 0.465
Cl 0.704 0.987 0.926
Cl 0.513 0.424 0.472
Cl 0.738 0.778 0.200
Cl 0.258 0.650 0.608
Cl 0.195 0.164 0.884
Cl 0.735 0.300 0.264
Cl 0.489 0.550 0.778
Cl 0.969 0.060 0.702
Cl 0.978 0.487 0.167
Cl 0.504 0.958 0.347
Cl 0.451 0.051 0.717
Cl 0.506 0.487 0.164
Cl 0.971 0.961 0.348
Cl 0.026 0.558 0.781
Cl 0.508 0.707 0.392
Cl 0.511 0.800 0.762
Cl 0.987 0.306 0.732
Cl 0.968 0.245 0.065
Cs has 8 to 12 Cl at 3.27–4.18 Å (uncounted ones from 4.15); Sr has 7 or 8 Cl at 2.79–3.15 Å; Rh has 6 Cl at 2.30–2.39 Å.
Volume 29.07 Å³/atom. Energy +16.4 meV/atom.
By those neighbours, the Cs polyhedra share corners, edges and faces with one another and form a three-dimensional network; the Sr polyhedra share corners with one another and form chains; no two Rh share an anion. All the bonds between cations and anions together form a three-dimensional network.

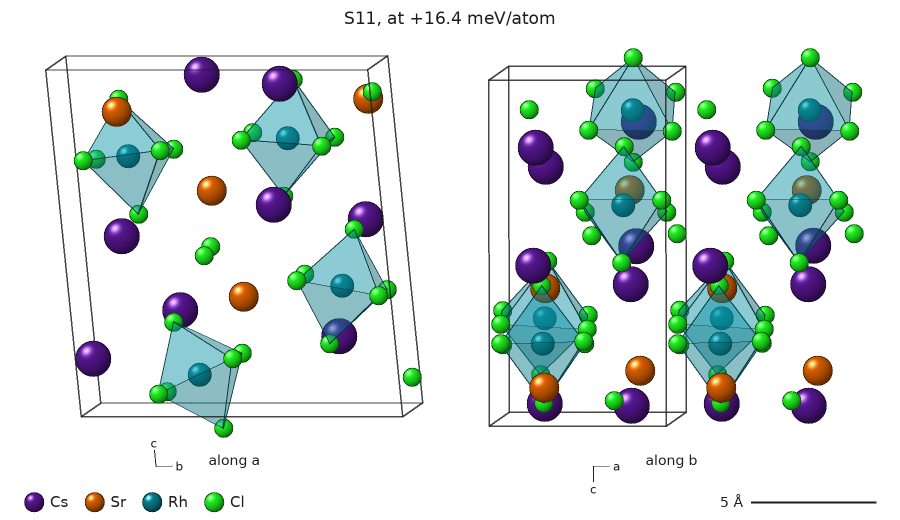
S11, at +16.4 meV/atom, seen along a (left) and along b (right), with its conventional cell outlined. Polyhedra are drawn round Rh, and the bonds of Cs and Sr are left out.

S12, with 44 atoms in the cell that was calculated:
P-1; a 9.631, b 9.749, c 13.753, α 78.4, β 90.0, γ 90.0
Cs 2i 0.743 0.879 0.380
Cs 2i 0.744 0.122 0.620
Cs 2i 0.242 0.500 0.000
Cs 2i 0.246 0.000 0.000
Sr 2i 0.725 0.592 0.671
Sr 2i 0.724 0.408 0.329
Rh 2i 0.000 0.194 0.214
Rh 2i 0.500 0.687 0.189
Cl 2i 0.500 0.078 0.802
Cl 2i 0.500 0.612 0.364
Cl 2i 0.000 0.242 0.042
Cl 2i 0.182 0.500 0.500
Cl 2i 0.757 0.806 0.788
Cl 2i 0.000 0.957 0.210
Cl 2i 0.500 0.252 0.983
Cl 2i 0.757 0.194 0.211
Cl 2i 0.001 0.845 0.608
Cl 2i 0.744 0.316 0.807
Cl 2i 0.000 0.436 0.218
Cl 2i 0.500 0.784 0.578
Cl 2i 0.257 0.316 0.807
Cl 2i 0.500 0.449 0.179
Cs has 9 or 12 Cl at 3.38–3.97 Å; Sr has 7 Cl at 2.83–3.05 Å; Rh has 6 Cl at 2.32–2.39 Å.
Volume 28.75 Å³/atom. Energy +16.5 meV/atom.
By those neighbours, the Cs polyhedra share corners, edges and faces with one another and form a three-dimensional network; the Sr polyhedra share corners and faces with one another and form chains; no two Rh share an anion. All the bonds between cations and anions together form a three-dimensional network.

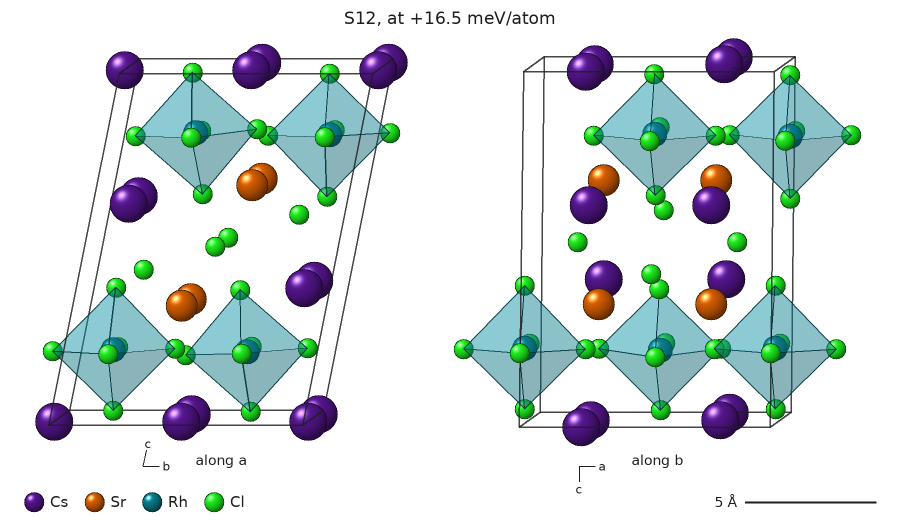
S12, at +16.5 meV/atom, seen along a (left) and along b (right), with its conventional cell outlined. Polyhedra are drawn round Rh, and the bonds of Cs and Sr are left out.

S13, with 22 atoms in the cell that was calculated:
P-1; a 6.710, b 8.354, c 12.695, α 81.7, β 89.5, γ 66.8
Cs 2i 0.352 0.286 0.477
Cs 2i 0.839 0.326 0.119
Sr 2i 0.425 0.118 0.834
Rh 2i 0.092 0.806 0.300
Cl 2i 0.389 0.234 0.038
Cl 2i 0.146 0.725 0.484
Cl 2i 0.560 0.399 0.726
Cl 2i 0.231 0.022 0.308
Cl 2i 0.972 0.115 0.886
Cl 2i 0.254 0.981 0.678
Cl 2i 0.948 0.594 0.289
Cs has 9 or 11 Cl at 3.37–3.85 Å; Sr has 7 Cl at 2.87–3.12 Å; Rh has 6 Cl at 2.32–2.35 Å.
Volume 29.39 Å³/atom. Energy +16.5 meV/atom.
By those neighbours, the Cs polyhedra share corners, edges and faces with one another and form a three-dimensional network; the Sr polyhedra share edges with one another and form isolated groups; no two Rh share an anion. All the bonds between cations and anions together form a three-dimensional network.

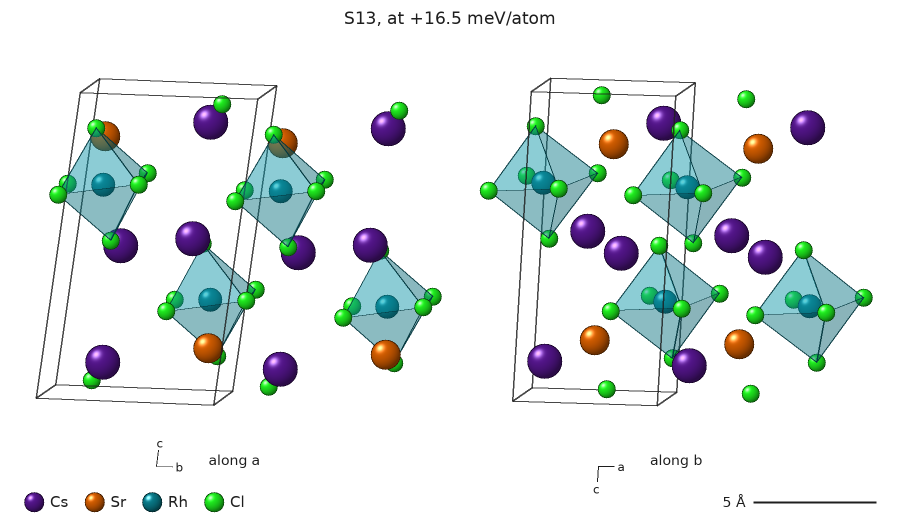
S13, at +16.5 meV/atom, seen along a (left) and along b (right), with its conventional cell outlined. Polyhedra are drawn round Rh, and the bonds of Cs and Sr are left out.

S14, with 22 atoms in the cell that was calculated:
C2; a 15.376, b 6.702, c 12.693, α 90.0, β 98.8, γ 90.0
Cs 4c 0.837 0.991 0.119
Cs 4c 0.643 0.999 0.523
Sr 4c 0.941 0.505 0.834
Rh 4c 0.597 0.490 0.300
Cl 4c 0.510 0.736 0.690
Cl 4c 0.558 0.468 0.115
Cl 4c 0.638 0.503 0.484
Cl 4c 0.883 0.488 0.038
Cl 4c 0.800 0.238 0.724
Cl 4c 0.797 0.742 0.712
Cl 4c 0.510 0.250 0.679
Cs has 9 or 11 Cl at 3.36–3.81 Å; Sr has 7 Cl at 2.87–3.16 Å; Rh has 6 Cl at 2.32–2.35 Å.
Volume 29.38 Å³/atom. Energy +16.7 meV/atom.
By those neighbours, the Cs polyhedra share corners, edges and faces with one another and form a three-dimensional network; the Sr polyhedra share edges with one another and form isolated groups; no two Rh share an anion. All the bonds between cations and anions together form a three-dimensional network.

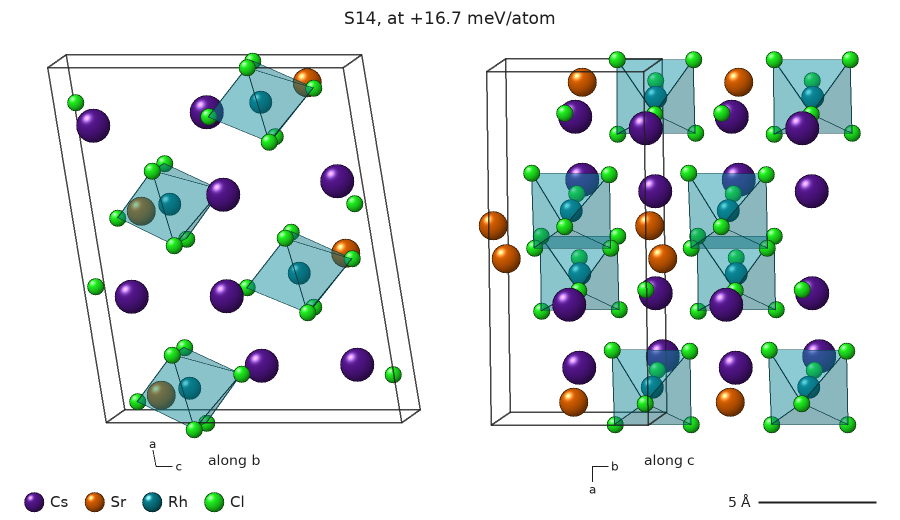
S14, at +16.7 meV/atom, seen along b (left) and along c (right), with its conventional cell outlined. Polyhedra are drawn round Rh, and the bonds of Cs and Sr are left out.

S15, with 44 atoms in the cell that was calculated:
P1; a 7.092, b 12.981, c 13.973, α 84.9, β 89.4, γ 89.3
Cs 0.262 0.524 0.341
Cs 0.774 0.382 0.957
Cs 0.257 0.195 0.547
Cs 0.767 0.923 0.538
Cs 0.277 0.650 0.986
Cs 0.765 0.265 0.296
Cs 0.260 0.133 0.895
Cs 0.768 0.779 0.217
Sr 0.265 0.012 0.160
Sr 0.769 0.913 0.875
Sr 0.727 0.436 0.618
Sr 0.286 0.678 0.624
Rh 0.759 0.166 0.725
Rh 0.266 0.851 0.384
Rh 0.758 0.664 0.774
Rh 0.266 0.322 0.129
Cl 0.265 0.265 0.296
Cl 0.763 0.135 0.892
Cl 0.261 0.786 0.232
Cl 0.723 0.662 0.611
Cl 0.033 0.447 0.150
Cl 0.526 0.539 0.791
Cl 0.028 0.974 0.332
Cl 0.535 0.036 0.720
Cl 0.999 0.042 0.716
Cl 0.500 0.972 0.328
Cl 0.001 0.544 0.765
Cl 0.499 0.445 0.150
Cl 0.986 0.294 0.732
Cl 0.496 0.731 0.429
Cl 0.996 0.789 0.747
Cl 0.498 0.194 0.105
Cl 0.043 0.731 0.442
Cl 0.506 0.785 0.773
Cl 0.035 0.197 0.105
Cl 0.517 0.286 0.740
Cl 0.269 0.376 0.966
Cl 0.753 0.203 0.556
Cl 0.274 0.908 0.538
Cl 0.786 0.674 0.941
Cl 0.510 0.912 0.029
Cl 0.026 0.915 0.028
Cl 0.325 0.472 0.573
Cl 0.801 0.473 0.422
Cs has 8 to 12 Cl at 3.28–4.20 Å (uncounted ones from 4.03); Sr has 7 to 9 Cl at 2.78–3.30 Å; Rh has 6 Cl at 2.30–2.39 Å.
Volume 29.12 Å³/atom. Energy +16.7 meV/atom.
By those neighbours, the Cs polyhedra share corners, edges and faces with one another and form a three-dimensional network; the Sr polyhedra share corners and faces with one another and form chains; no two Rh share an anion. All the bonds between cations and anions together form a three-dimensional network.

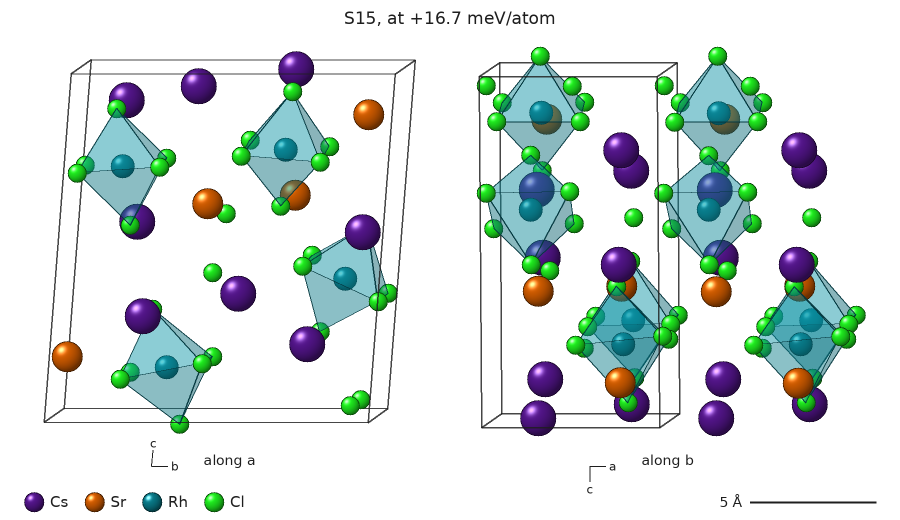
S15, at +16.7 meV/atom, seen along a (left) and along b (right), with its conventional cell outlined. Polyhedra are drawn round Rh, and the bonds of Cs and Sr are left out.

S16, with 22 atoms in the cell that was calculated:
P-1; a 6.758, b 9.185, c 11.255, α 91.9, β 90.6, γ 111.6
Cs 2i 0.144 0.295 0.053
Cs 2i 0.375 0.745 0.680
Sr 2i 0.940 0.847 0.341
Rh 2i 0.381 0.772 0.194
Cl 2i 0.350 0.682 0.995
Cl 2i 0.720 0.956 0.162
Cl 2i 0.402 0.862 0.393
Cl 2i 0.463 0.406 0.751
Cl 2i 0.233 0.957 0.146
Cl 2i 0.959 0.412 0.771
Cl 2i 0.095 0.181 0.407
Cs has 9 or 11 Cl at 3.40–4.01 Å; Sr has 7 Cl at 2.86–3.12 Å; Rh has 6 Cl at 2.34 Å.
Volume 29.51 Å³/atom. Energy +17.7 meV/atom.
By those neighbours, the Cs polyhedra share corners, edges and faces with one another and form a three-dimensional network; the Sr polyhedra share edges with one another and form isolated groups; no two Rh share an anion. All the bonds between cations and anions together form a three-dimensional network.

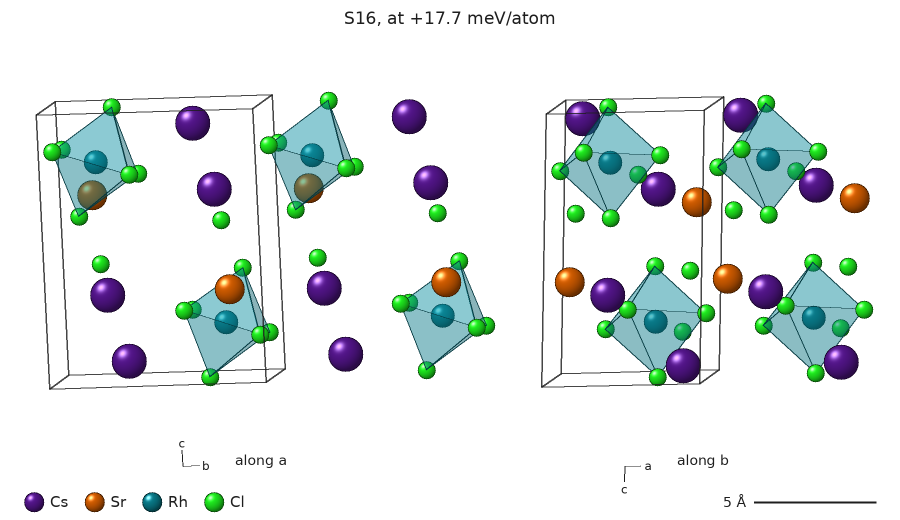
S16, at +17.7 meV/atom, seen along a (left) and along b (right), with its conventional cell outlined. Polyhedra are drawn round Rh, and the bonds of Cs and Sr are left out.

S17, with 22 atoms in the cell that was calculated:
P1; a 6.739, b 9.175, c 11.293, α 92.3, β 90.1, γ 111.5
Cs 0.131 0.251 0.813
Cs 0.353 0.700 0.442
Cs 0.647 0.290 0.544
Cs 0.876 0.740 0.172
Sr 0.567 0.147 0.152
Sr 0.424 0.843 0.834
Rh 0.890 0.768 0.686
Rh 0.119 0.222 0.299
Cl 0.780 0.038 0.334
Cl 0.943 0.858 0.885
Cl 0.841 0.678 0.487
Cl 0.597 0.177 0.901
Cl 0.962 0.402 0.248
Cl 0.553 0.587 0.733
Cl 0.459 0.406 0.261
Cl 0.047 0.586 0.728
Cl 0.154 0.312 0.498
Cl 0.413 0.813 0.085
Cl 0.737 0.953 0.648
Cl 0.092 0.132 0.101
Cl 0.268 0.037 0.343
Cl 0.226 0.953 0.645
Cs has 9 or 11 Cl at 3.39–3.93 Å; Sr has 7 Cl at 2.85–3.34 Å; Rh has 6 Cl at 2.34 Å.
Volume 29.49 Å³/atom. Energy +18.1 meV/atom.
By those neighbours, the Cs polyhedra share corners, edges and faces with one another and form a three-dimensional network; the Sr polyhedra share edges with one another and form isolated groups; no two Rh share an anion. All the bonds between cations and anions together form a three-dimensional network.

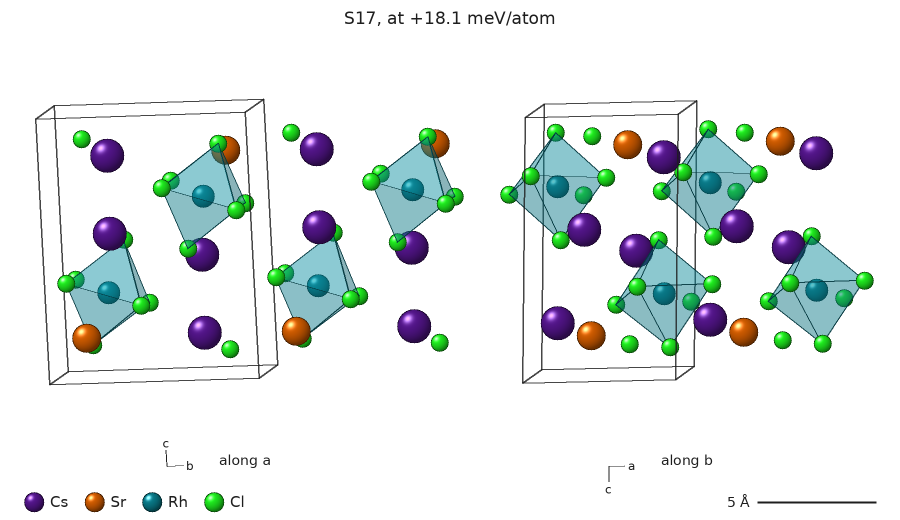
S17, at +18.1 meV/atom, seen along a (left) and along b (right), with its conventional cell outlined. Polyhedra are drawn round Rh, and the bonds of Cs and Sr are left out.

S18, with 44 atoms in the cell that was calculated:
P1; a 7.123, b 13.378, c 13.678, α 75.6, β 89.6, γ 89.9
Cs 0.739 0.528 0.377
Cs 0.250 0.877 0.004
Cs 0.245 0.783 0.371
Cs 0.743 0.729 0.626
Cs 0.751 0.128 0.982
Cs 0.249 0.372 0.003
Cs 0.246 0.278 0.367
Cs 0.751 0.219 0.622
Sr 0.254 0.960 0.661
Sr 0.774 0.612 0.044
Sr 0.283 0.469 0.670
Sr 0.754 0.040 0.328
Rh 0.232 0.676 0.808
Rh 0.749 0.824 0.189
Rh 0.251 0.173 0.798
Rh 0.750 0.327 0.188
Cl 0.191 0.633 0.983
Cl 0.466 0.798 0.812
Cl 0.258 0.717 0.630
Cl 0.982 0.700 0.194
Cl 0.475 0.556 0.825
Cl 0.755 0.851 0.014
Cl 0.980 0.950 0.186
Cl 0.519 0.700 0.187
Cl 0.007 0.553 0.800
Cl 0.556 0.991 0.519
Cl 0.002 0.803 0.796
Cl 0.519 0.951 0.186
Cl 0.205 0.508 0.461
Cl 0.744 0.796 0.367
Cl 0.242 0.132 0.972
Cl 0.483 0.294 0.802
Cl 0.259 0.211 0.619
Cl 0.980 0.202 0.186
Cl 0.483 0.048 0.801
Cl 0.756 0.389 0.013
Cl 0.982 0.449 0.192
Cl 0.520 0.203 0.185
Cl 0.016 0.051 0.795
Cl 0.669 0.483 0.613
Cl 0.027 0.302 0.790
Cl 0.520 0.452 0.186
Cl 0.058 0.001 0.471
Cl 0.745 0.265 0.366
Cs has 8 to 12 Cl at 3.17–3.93 Å (uncounted ones from 3.96); Sr has 7 or 8 Cl at 2.83–3.39 Å; Rh has 6 Cl at 2.32–2.37 Å.
Volume 28.69 Å³/atom. Energy +18.4 meV/atom.
By those neighbours, the Cs polyhedra share corners, edges and faces with one another and form a three-dimensional network; the Sr polyhedra share corners with one another and form isolated groups and chains; no two Rh share an anion. All the bonds between cations and anions together form a three-dimensional network.

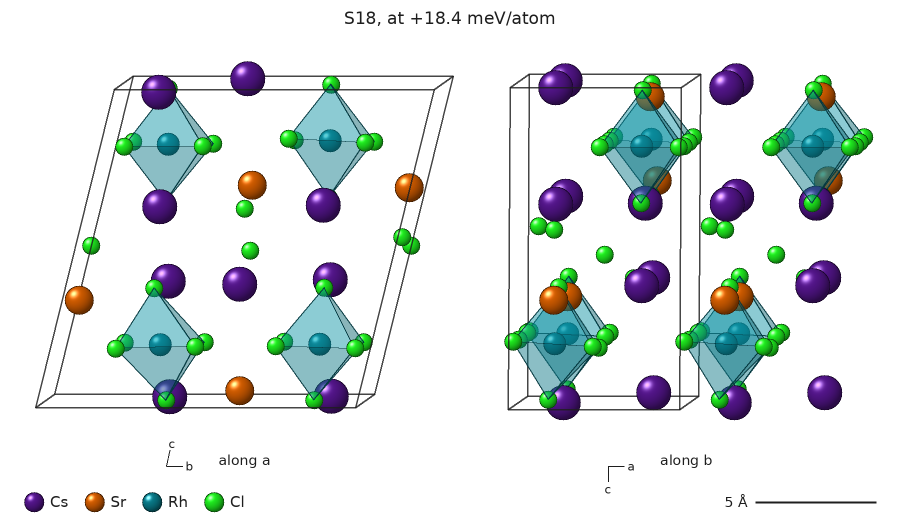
S18, at +18.4 meV/atom, seen along a (left) and along b (right), with its conventional cell outlined. Polyhedra are drawn round Rh, and the bonds of Cs and Sr are left out.

S19, with 44 atoms in the cell that was calculated:
P1; a 7.201, b 13.583, c 13.768, α 106.4, β 90.5, γ 90.0
Cs 0.290 0.043 0.149
Cs 0.277 0.242 0.871
Cs 0.280 0.121 0.484
Cs 0.778 0.278 0.106
Cs 0.281 0.819 0.892
Cs 0.275 0.635 0.525
Cs 0.785 0.873 0.480
Cs 0.782 0.735 0.118
Sr 0.777 0.459 0.840
Sr 0.808 0.360 0.472
Sr 0.779 0.989 0.807
Sr 0.282 0.533 0.172
Rh 0.265 0.339 0.318
Rh 0.782 0.197 0.670
Rh 0.285 0.812 0.299
Rh 0.779 0.701 0.728
Cl 0.537 0.479 0.009
Cl 0.034 0.065 0.960
Cl 0.233 0.380 0.493
Cl 0.010 0.075 0.674
Cl 0.774 0.245 0.848
Cl 0.500 0.461 0.333
Cl 0.553 0.074 0.668
Cl 0.515 0.230 0.325
Cl 0.790 0.148 0.494
Cl 0.519 0.064 0.954
Cl 0.022 0.453 0.317
Cl 0.007 0.323 0.675
Cl 0.562 0.323 0.663
Cl 0.028 0.217 0.306
Cl 0.003 0.809 0.688
Cl 0.283 0.745 0.120
Cl 0.286 0.870 0.475
Cl 0.022 0.479 0.009
Cl 0.555 0.809 0.686
Cl 0.521 0.929 0.294
Cl 0.544 0.601 0.770
Cl 0.516 0.693 0.307
Cl 0.778 0.592 0.560
Cl 0.285 0.303 0.141
Cl 0.049 0.928 0.292
Cl 0.780 0.808 0.894
Cl 0.012 0.601 0.772
Cl 0.054 0.692 0.307
Cs has 7 to 12 Cl at 3.23–4.04 Å (uncounted ones from 3.95); Sr has 7 to 9 Cl at 2.75–3.46 Å (uncounted ones from 3.36); Rh has 6 Cl at 2.32–2.38 Å.
Volume 29.37 Å³/atom. Energy +18.6 meV/atom.

S20, with 44 atoms in the cell that was calculated:
P1; a 7.120, b 13.388, c 13.676, α 75.6, β 89.3, γ 89.8
Cs 0.741 0.472 0.624
Cs 0.232 0.121 0.996
Cs 0.237 0.218 0.630
Cs 0.764 0.271 0.374
Cs 0.745 0.871 0.017
Cs 0.234 0.628 0.997
Cs 0.237 0.720 0.634
Cs 0.744 0.781 0.379
Sr 0.261 0.038 0.339
Sr 0.695 0.387 0.961
Sr 0.292 0.529 0.330
Sr 0.750 0.960 0.671
Rh 0.272 0.323 0.191
Rh 0.735 0.175 0.811
Rh 0.246 0.826 0.204
Rh 0.736 0.673 0.812
Cl 0.273 0.365 0.015
Cl 0.501 0.197 0.194
Cl 0.273 0.283 0.370
Cl 0.962 0.300 0.814
Cl 0.512 0.442 0.178
Cl 0.728 0.148 0.986
Cl 0.968 0.050 0.815
Cl 0.500 0.298 0.808
Cl 0.040 0.446 0.193
Cl 0.564 0.007 0.479
Cl 0.035 0.200 0.199
Cl 0.508 0.049 0.812
Cl 0.205 0.491 0.539
Cl 0.741 0.205 0.633
Cl 0.237 0.866 0.029
Cl 0.480 0.706 0.198
Cl 0.255 0.791 0.382
Cl 0.969 0.795 0.815
Cl 0.478 0.951 0.197
Cl 0.731 0.613 0.987
Cl 0.963 0.546 0.815
Cl 0.508 0.800 0.812
Cl 0.012 0.949 0.208
Cl 0.675 0.517 0.388
Cl 0.025 0.695 0.214
Cl 0.501 0.552 0.809
Cl 0.062 0.004 0.531
Cl 0.742 0.734 0.634
Cs has 8 to 12 Cl at 3.17–3.92 Å (uncounted ones from 3.99); Sr has 7 or 8 Cl at 2.82–3.48 Å; Rh has 6 Cl at 2.32–2.37 Å.
Volume 28.69 Å³/atom. Energy +18.6 meV/atom.

S21, with 44 atoms in the cell that was calculated:
P1; a 9.736, b 9.811, c 13.706, α 100.2, β 99.6, γ 93.1
Cs 0.366 0.101 0.861
Cs 0.271 0.005 0.507
Cs 0.765 0.987 0.484
Cs 0.678 0.904 0.125
Cs 0.341 0.603 0.856
Cs 0.848 0.582 0.882
Cs 0.263 0.495 0.493
Cs 0.188 0.408 0.125
Sr 0.867 0.066 0.840
Sr 0.194 0.905 0.170
Sr 0.689 0.390 0.159
Sr 0.771 0.500 0.539
Rh 0.477 0.203 0.305
Rh 0.583 0.787 0.689
Rh 0.969 0.693 0.302
Rh 0.045 0.298 0.689
Cl 0.283 0.305 0.683
Cl 0.235 0.193 0.302
Cl 0.717 0.207 0.307
Cl 0.076 0.929 0.960
Cl 0.595 0.025 0.687
Cl 0.467 0.967 0.312
Cl 0.341 0.792 0.679
Cl 0.530 0.264 0.480
Cl 0.555 0.721 0.514
Cl 0.362 0.708 0.094
Cl 0.432 0.149 0.126
Cl 0.627 0.854 0.867
Cl 0.045 0.058 0.683
Cl 0.487 0.439 0.300
Cl 0.824 0.787 0.695
Cl 0.955 0.669 0.127
Cl 0.979 0.712 0.476
Cl 0.572 0.417 0.965
Cl 0.040 0.537 0.691
Cl 0.213 0.709 0.319
Cl 0.806 0.292 0.695
Cl 0.964 0.453 0.292
Cl 0.988 0.274 0.515
Cl 0.840 0.194 0.041
Cl 0.980 0.934 0.309
Cl 0.088 0.323 0.868
Cl 0.574 0.549 0.690
Cl 0.726 0.677 0.282
Cs has 8 to 12 Cl at 3.21–4.03 Å; Sr has 7 or 8 Cl at 2.78–3.27 Å; Rh has 6 Cl at 2.33–2.38 Å.
Volume 28.76 Å³/atom. Energy +18.7 meV/atom.

S22, with 22 atoms in the cell that was calculated:
P-1; a 7.200, b 9.740, c 10.523, α 81.9, β 71.8, γ 68.6
Cs 2i 0.338 0.072 0.736
Cs 2i 0.995 0.682 0.822
Sr 2i 0.687 0.379 0.642
Rh 1e 0.500 0.500 0.000
Rh 1b 0.000 0.000 0.500
Cl 2i 0.158 0.947 0.272
Cl 2i 0.386 0.352 0.906
Cl 2i 0.302 0.836 0.545
Cl 2i 0.844 0.361 0.888
Cl 2i 0.878 0.803 0.522
Cl 2i 0.501 0.655 0.808
Cl 2i 0.280 0.439 0.593
Cs has 10 Cl at 3.25–3.98 Å; Sr has 8 Cl at 2.83–3.10 Å; Rh has 6 Cl at 2.32–2.36 Å.
Volume 29.66 Å³/atom. Energy +18.7 meV/atom.

S23, with 44 atoms in the cell that was calculated:
P-1; a 6.909, b 13.794, c 14.074, α 108.7, β 90.8, γ 91.5
Cs 2i 0.286 0.732 0.374
Cs 2i 0.780 0.017 0.377
Cs 2i 0.761 0.883 0.018
Cs 2i 0.254 0.635 0.021
Sr 2i 0.699 0.760 0.667
Sr 2i 0.251 0.532 0.674
Rh 2i 0.734 0.570 0.808
Rh 2i 0.272 0.953 0.209
Cl 2i 0.031 0.834 0.218
Cl 2i 0.695 0.527 0.631
Cl 2i 0.762 0.618 0.981
Cl 2i 0.787 0.677 0.457
Cl 2i 0.506 0.834 0.213
Cl 2i 0.486 0.930 0.803
Cl 2i 0.515 0.549 0.192
Cl 2i 0.498 0.692 0.825
Cl 2i 0.259 0.886 0.036
Cl 2i 0.295 0.705 0.601
Cl 2i 0.958 0.927 0.797
Cl 2i 0.286 0.032 0.389
Cl 2i 0.022 0.548 0.206
Cl 2i 0.978 0.688 0.801
Cs has 8 or 12 Cl at 3.33–3.89 Å; Sr has 7 or 8 Cl at 2.89–3.21 Å; Rh has 6 Cl at 2.31–2.41 Å.
Volume 28.86 Å³/atom. Energy +18.9 meV/atom.

S24, with 44 atoms in the cell that was calculated:
P1; a 7.037, b 13.637, c 13.795, α 74.7, β 89.5, γ 89.4
Cs 0.727 0.993 0.131
Cs 0.241 0.123 0.517
Cs 0.733 0.881 0.489
Cs 0.243 0.012 0.875
Cs 0.239 0.730 0.128
Cs 0.242 0.631 0.489
Cs 0.765 0.376 0.494
Cs 0.229 0.527 0.861
Sr 0.709 0.777 0.828
Sr 0.226 0.212 0.158
Sr 0.721 0.304 0.835
Sr 0.793 0.462 0.148
Rh 0.227 0.939 0.302
Rh 0.740 0.065 0.708
Rh 0.263 0.425 0.286
Rh 0.733 0.570 0.686
Cl 0.965 0.186 0.725
Cl 0.225 0.999 0.122
Cl 0.229 0.886 0.475
Cl 0.019 0.540 0.295
Cl 0.499 0.693 0.682
Cl 0.457 0.062 0.305
Cl 0.509 0.950 0.690
Cl 0.228 0.463 0.110
Cl 0.749 0.124 0.534
Cl 0.395 0.248 0.962
Cl 0.508 0.543 0.274
Cl 0.733 0.992 0.885
Cl 0.971 0.446 0.692
Cl 0.996 0.819 0.299
Cl 0.959 0.693 0.692
Cl 0.021 0.305 0.300
Cl 0.283 0.383 0.460
Cl 0.878 0.291 0.044
Cl 0.508 0.188 0.715
Cl 0.807 0.671 0.034
Cl 0.500 0.449 0.683
Cl 0.467 0.820 0.299
Cl 0.745 0.619 0.512
Cl 0.326 0.761 0.894
Cl 0.991 0.062 0.305
Cl 0.720 0.519 0.866
Cl 0.969 0.942 0.701
Cl 0.505 0.310 0.270
Cs has 7 to 12 Cl at 3.20–3.93 Å; Sr has 7 or 8 Cl at 2.83–3.32 Å; Rh has 6 Cl at 2.31–2.39 Å.
Volume 29.02 Å³/atom. Energy +18.9 meV/atom.

S25, with 44 atoms in the cell that was calculated:
P1; a 7.139, b 9.801, c 19.982, α 91.0, β 90.9, γ 111.3
Cs 0.307 0.068 0.632
Cs 0.619 0.679 0.589
Cs 0.211 0.925 0.868
Cs 0.905 0.313 0.911
Cs 0.787 0.064 0.135
Cs 0.090 0.682 0.089
Cs 0.730 0.931 0.366
Cs 0.429 0.314 0.411
Sr 0.002 0.375 0.680
Sr 0.514 0.618 0.821
Sr 0.476 0.378 0.180
Sr 0.100 0.617 0.320
Rh 0.498 0.498 0.001
Rh 0.759 0.996 0.750
Rh 0.019 0.496 0.500
Rh 0.250 0.997 0.250
Cl 0.711 0.942 0.864
Cl 0.181 0.352 0.549
Cl 0.338 0.645 0.953
Cl 0.807 0.051 0.636
Cl 0.434 0.832 0.728
Cl 0.725 0.354 0.554
Cl 0.875 0.802 0.739
Cl 0.101 0.649 0.596
Cl 0.407 0.343 0.905
Cl 0.643 0.190 0.762
Cl 0.791 0.635 0.944
Cl 0.084 0.161 0.772
Cl 0.438 0.437 0.704
Cl 0.079 0.556 0.796
Cl 0.230 0.939 0.364
Cl 0.658 0.351 0.049
Cl 0.859 0.637 0.446
Cl 0.278 0.056 0.136
Cl 0.931 0.816 0.233
Cl 0.205 0.361 0.057
Cl 0.393 0.823 0.230
Cl 0.590 0.653 0.096
Cl 0.941 0.342 0.404
Cl 0.115 0.179 0.267
Cl 0.320 0.642 0.450
Cl 0.570 0.170 0.270
Cl 0.912 0.444 0.206
Cl 0.470 0.551 0.294
Cs has 10 Cl at 3.26–3.93 Å; Sr has 8 Cl at 2.82–3.18 Å; Rh has 6 Cl at 2.32–2.36 Å.
Volume 29.59 Å³/atom. Energy +19.3 meV/atom.

S44, with 22 atoms in the cell that was calculated:
Cc; a 6.972, b 17.937, c 9.964, α 90.0, β 90.7, γ 90.0
Cs 4a 0.980 0.057 0.366
Cs 4a 0.973 0.398 0.177
Sr 4a 0.490 0.193 0.160
Rh 4a 0.009 0.172 0.967
Cl 4a 0.779 0.086 0.040
Cl 4a 0.982 0.432 0.833
Cl 4a 0.255 0.085 0.988
Cl 4a 0.738 0.241 0.399
Cl 4a 0.458 0.359 0.235
Cl 4a 0.574 0.292 0.682
Cl 4a 0.762 0.262 0.964
Cs has 8 or 10 Cl at 3.33–3.97 Å; Sr has 8 Cl at 2.83–3.34 Å; Rh has 6 Cl at 2.28–2.40 Å.
Volume 28.32 Å³/atom. Energy +21.2 meV/atom.
By those neighbours, the Cs polyhedra share corners, edges and faces with one another and form a three-dimensional network; the Sr polyhedra share corners with one another and form chains; no two Rh share an anion. All the bonds between cations and anions together form a three-dimensional network.

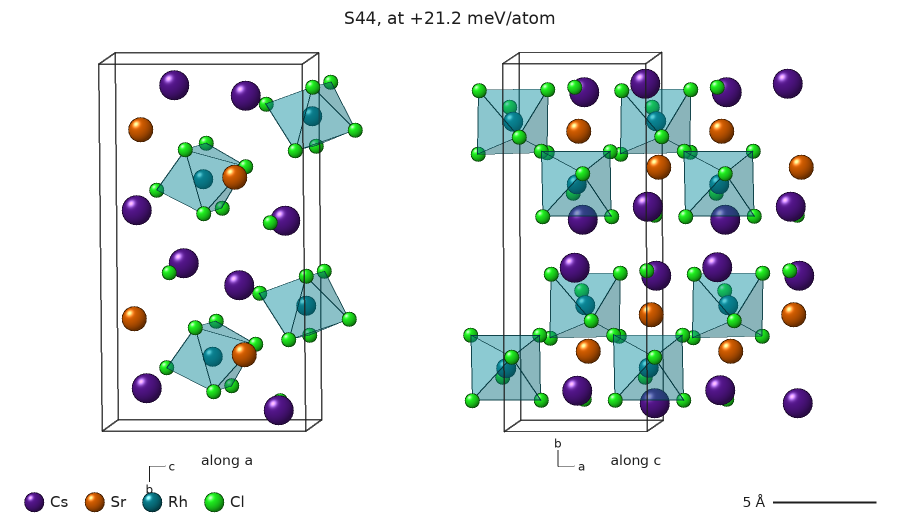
S44, at +21.2 meV/atom, seen along a (left) and along c (right), with its conventional cell outlined. Polyhedra are drawn round Rh, and the bonds of Cs and Sr are left out.

S93, with 44 atoms in the cell that was calculated:
P1; a 6.715, b 7.521, c 26.537, α 98.0, β 91.2, γ 90.2
Cs 0.723 0.124 0.497
Cs 0.754 0.878 0.008
Cs 0.192 0.043 0.342
Cs 0.732 0.967 0.193
Cs 0.250 0.366 0.995
Cs 0.226 0.628 0.515
Cs 0.215 0.724 0.688
Cs 0.258 0.288 0.818
Sr 0.224 0.542 0.334
Sr 0.268 0.455 0.165
Sr 0.734 0.777 0.833
Sr 0.742 0.198 0.674
Rh 0.743 0.577 0.405
Rh 0.745 0.422 0.101
Rh 0.254 0.823 0.902
Rh 0.223 0.176 0.604
Cl 0.714 0.614 0.494
Cl 0.991 0.368 0.412
Cl 0.786 0.542 0.317
Cl 0.503 0.645 0.097
Cl 0.500 0.351 0.396
Cl 0.756 0.376 0.012
Cl 0.501 0.195 0.098
Cl 0.990 0.647 0.105
Cl 0.497 0.792 0.399
Cl 0.248 0.258 0.249
Cl 0.989 0.796 0.415
Cl 0.989 0.202 0.106
Cl 0.724 0.467 0.190
Cl 0.262 0.739 0.248
Cl 0.249 0.875 0.990
Cl 0.499 0.604 0.906
Cl 0.266 0.769 0.812
Cl 0.976 0.953 0.600
Cl 0.006 0.602 0.901
Cl 0.229 0.141 0.516
Cl 0.470 0.957 0.605
Cl 0.975 0.395 0.604
Cl 0.005 0.038 0.897
Cl 0.736 0.444 0.766
Cl 0.501 0.043 0.902
Cl 0.472 0.397 0.610
Cl 0.741 0.930 0.740
Cl 0.209 0.211 0.694
Cs has 6 to 12 Cl at 3.18–4.27 Å (uncounted ones from 3.99); Sr has 7 Cl at 2.84–3.18 Å; Rh has 6 Cl at 2.31–2.36 Å.
Volume 30.15 Å³/atom. Energy +26.3 meV/atom.
By those neighbours, the Cs polyhedra share corners, edges and faces with one another and form a three-dimensional network; the Sr polyhedra share corners and edges with one another and form isolated groups and chains; no two Rh share an anion. All the bonds between cations and anions together form a three-dimensional network.

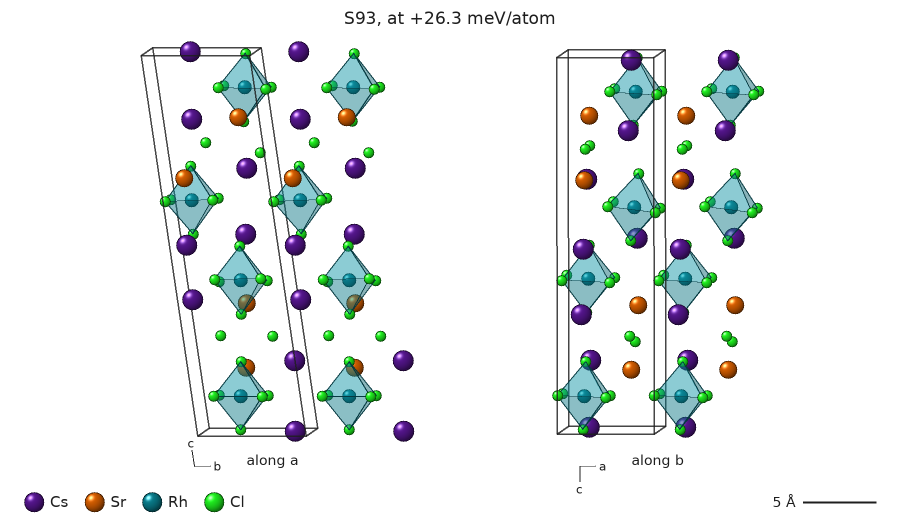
S93, at +26.3 meV/atom, seen along a (left) and along b (right), with its conventional cell outlined. Polyhedra are drawn round Rh, and the bonds of Cs and Sr are left out.

